# The gap against temperature: TiXeO3, polymorph S7

The nominal charges in TiXeO3 are Ti +4, Xe +2 and O -2.

## The gap against temperature of TiXeO3 in polymorph S7

Structure: S7 (P1), 60 atoms
Spins: parallel (O↑, O↑, O↑, O↑, O↑, O↑, O↑, O↑, O↑, O↑, O↑, O↑), held fully ordered at every temperature; U − J: none

Atoms move even at 0 K, and that moves the band edges. The shift is found here by freezing the motion. In a supercell every phonon is given its root mean square amplitude at a temperature, with a random sign, and DFT gives the levels of that one arrangement. Each pattern of signs is calculated forward and reversed, which cancels every term that is odd in the displacements, and several patterns show how much is left of the cross terms between modes. The same signs serve at every temperature. Freezing the atoms is sound between levels that lie far more than a phonon's energy apart, and is rough for closer ones.

The levels are from VASP with r²SCAN+rVV10 at a cutoff of 500 eV. The density is summed at the one wave vector (¼, ¼, ¼) of the supercell, which can split degenerate levels a little, and the wave vectors of the band edges are added with no weight. The weighted point alone sets the Fermi level, so the occupations that VASP prints at the others mean nothing, and the edges are found by counting bands. Only differences from the same supercell at rest are used. A single edge's shift is measured from the cell's mean electrostatic potential, and only the gap's is free of that reference.

### The magnetic state

The crystal's own cell was first run in r²SCAN+rVV10 with its moment free, at 600 eV and on a 3×3×1 mesh. VASP's last line, and its levels at the edges, were:

```
   1 F= -.78660949E+03 E0= -.78660949E+03  d E =-.474900E-13  mag=    12.0004
 spin component 1
 k-point     1 :       0.0000    0.0000    0.0000
  band No.  band energies     occupation
    233      -1.1319      1.00000
    234      -1.1002      1.00000
    235       1.1306      0.00000
    236       1.3382      0.00000
```

The moments within the atoms' spheres, in μB, are +0.58 on O, +0.58 on O, +0.58 on O, +0.58 on O, +0.58 on O, +0.58 on O, +0.58 on O, +0.58 on O, +0.58 on O, +0.58 on O, +0.58 on O and +0.58 on O, and the gap is 2.231 eV. Every supercell is held at this cell's net moment, 12 μB for each cell in it, and takes these edges' wave vectors. The supercells' energies can't be compared with this one, as their cutoff and wave vectors differ.

### The supercells and their phonons

A displaced supercell samples only the phonons whose waves fit it, so it should be wide in every direction. Among the multiples of the cell of its size, the roundest was taken. There is no smaller one to check it against.

| Supercell | Atoms | Rows, in the cell's vectors | Lengths (Å) | Volume (Å³) |
| --- | --- | --- | --- | --- |
| Main | 60 | 1 0 0; 0 1 0; 0 0 1 | 7.42, 8.97, 20.68 | 1371 |

The phonons come from PET-MAD, a potential learned from r²SCAN, which is the one meant here unless another is named, by displacements of 0.02 Å at DFT's lattice. Relaxed in it, the atoms moved by up to 2.92 Å, to another structure, so its curvatures were taken at DFT's own positions, where its forces reach 0.38 eV/Å. All of that took 142 s of wall time on 16 virtual x86-64 CPUs (AMD EPYC), loading included. The main supercell has 177 modes besides the translations, of which 16 lie under 0.25 THz or are imaginary and are given no amplitude. Their frequencies in THz are:

```
11.30i 10.43i 9.57i 8.72i 6.75i 5.43i 4.95i 4.17i 3.63i 3.00i 2.41i 1.27i 1.03i 0.46i 0.35i 0.04i
0.26 0.34 0.43 0.49 0.60 0.62 0.69 0.75 0.80 0.82 0.84 0.88 0.90 0.94 0.99 1.04
1.06 1.08 1.12 1.13 1.14 1.17 1.20 1.23 1.26 1.29 1.31 1.32 1.34 1.37 1.41 1.43
1.43 1.49 1.52 1.55 1.57 1.60 1.65 1.75 1.77 1.80 1.83 1.96 2.05 2.25 2.56 2.66
2.73 3.19 3.28 3.32 3.91 4.04 4.09 4.12 4.14 4.15 4.16 4.89 4.91 5.02 5.13 5.14
5.18 5.18 6.36 6.41 6.44 6.45 6.50 6.51 6.63 6.66 6.67 6.71 6.73 6.92 6.94 6.95
6.96 6.97 6.98 7.17 7.33 7.90 8.03 8.03 8.17 8.18 9.09 9.12 9.82 9.83 9.94 9.95
9.97 9.98 10.55 10.56 10.89 10.91 11.11 11.71 11.71 11.74 11.75 12.53 12.60 12.61 12.61 12.62
12.69 12.96 13.03 13.95 13.95 14.03 14.04 14.39 14.40 14.57 14.79 14.81 15.04 16.28 16.51 16.54
16.57 16.59 17.85 17.87 19.12 19.13 19.14 19.17 19.24 19.25 19.31 19.34 19.36 19.44 19.50 20.23
20.57 20.95 20.96 21.34 21.38 22.61 22.65 22.66 22.69 23.62 23.66 42.80 42.92 43.68 43.75 44.16
45.52
```

A mode of angular frequency ω has the mean square amplitude σ² = (ħ/2ω) coth(ħω/2kT), in coordinates weighted by the square root of the mass. Summed over the modes, that gives each element's root mean square displacement along one axis, in pm:

| T (K) | O | Ti | Xe |
| --- | --- | --- | --- |
| 0 | 7.6 | 4.6 | 6.0 |
| 75 | 13.5 | 9.0 | 12.3 |
| 150 | 18.5 | 12.3 | 17.3 |
| 300 | 25.8 | 17.2 | 24.4 |
| 600 | 36.4 | 24.2 | 34.4 |

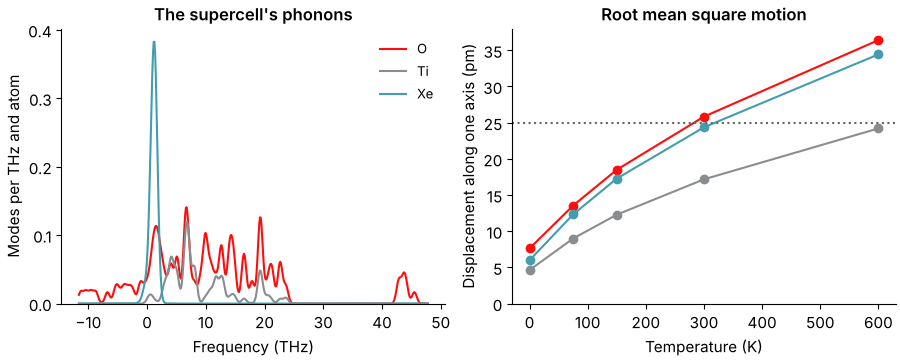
The phonons from which the supercell of 60 atoms is displaced, divided among the elements by their shares of each mode's kinetic energy (left), and each element's harmonic motion (right). Temperatures at which any element passes the dotted line aren't used.

Harmonic motion is taken as a guide only up to 25 pm, and the supercells are displaced as at 0, 75 and 150 K.

### The main supercell, of 60 atoms

At rest its 456 electrons fill 234 and 222 bands in the two spins. VASP's settings, its cycles and its levels round the gap were:

```
ENCUT = 500
EDIFF = 1.8e-05
NBANDS = 288
ISMEAR = 0
SIGMA = 0.02
ISPIN = 2
NUPDOWN = 12
METAGGA = R2SCAN
LUSE_VDW = True
BPARAM = 11.95
CPARAM = 0.0093
ISYM = -1
```

```
       N       E                     dE             d eps       ncg     rms          rms(c)
DAV:   1     0.689631303244E+04    0.68963E+04   -0.19907E+05  2700   0.143E+03
DAV:   2     0.625197191433E+03   -0.62711E+04   -0.59172E+04  3765   0.724E+02
DAV:   3    -0.890416255910E+03   -0.15156E+04   -0.14674E+04  4500   0.467E+02
DAV:   4    -0.106361440014E+04   -0.17320E+03   -0.16829E+03  4500   0.192E+02
DAV:   5    -0.108138295200E+04   -0.17769E+02   -0.17329E+02  4575   0.554E+01
DAV:   6    -0.108395911325E+04   -0.25762E+01   -0.25164E+01  4500   0.194E+01    0.624E+01
DAV:   7    -0.813114687296E+03    0.27084E+03   -0.87605E+01  4305   0.512E+01    0.370E+01
DAV:   8    -0.796162254519E+03    0.16952E+02   -0.27857E+02  4575   0.653E+01    0.369E+01
DAV:   9    -0.789880410697E+03    0.62818E+01   -0.81191E+01  4425   0.664E+01    0.140E+01
DAV:  10    -0.792622183261E+03   -0.27418E+01   -0.19498E+01  4530   0.146E+01    0.167E+01
DAV:  11    -0.787040212279E+03    0.55820E+01   -0.62934E+00  4560   0.152E+01    0.648E+00
DAV:  12    -0.786707974455E+03    0.33224E+00   -0.58273E+00  4560   0.109E+01    0.448E+00
DAV:  13    -0.786595080965E+03    0.11289E+00   -0.56749E-01  4320   0.424E+00    0.240E+00
DAV:  14    -0.786518340196E+03    0.76741E-01   -0.27942E-01  4500   0.260E+00    0.756E-01
DAV:  15    -0.786481405493E+03    0.36935E-01   -0.54084E-02  4635   0.114E+00    0.586E-01
DAV:  16    -0.786474863771E+03    0.65417E-02   -0.13261E-02  4440   0.419E-01    0.444E-01
DAV:  17    -0.786459031797E+03    0.15832E-01   -0.14348E-02  3900   0.435E-01    0.358E-01
DAV:  18    -0.786449942350E+03    0.90894E-02   -0.30655E-02  4335   0.775E-01    0.268E-01
DAV:  19    -0.786447342113E+03    0.26002E-02   -0.82501E-03  4395   0.404E-01    0.777E-02
DAV:  20    -0.786446264780E+03    0.10773E-02   -0.18103E-03  4155   0.178E-01    0.609E-02
DAV:  21    -0.786445995337E+03    0.26944E-03   -0.17363E-03  3960   0.145E-01    0.384E-02
DAV:  22    -0.786445994139E+03    0.11985E-05   -0.57776E-04  3525   0.853E-02    0.289E-02
DAV:  23    -0.786445974864E+03    0.19274E-04   -0.13709E-04  3435   0.551E-02    0.317E-02
DAV:  24    -0.786445938806E+03    0.36059E-04   -0.96935E-05  2715   0.462E-02    0.151E-02
DAV:  25    -0.786445936044E+03    0.27618E-05   -0.91947E-05  2955   0.496E-02
   1 F= -.78644594E+03 E0= -.78644594E+03  d E =-.118889E-13  mag=    12.0002
```

```
 spin component 1
 k-point     2 :       0.0000    0.0000    0.0000
  band No.  band energies     occupation
    229      -1.2062      1.00000
    230      -1.1841      1.00000
    231      -1.1716      1.00000
    232      -1.1466      1.00000
    233      -1.1302      1.00000
    234      -1.0986      1.00000
    235       1.1357      0.00000
    236       1.3439      0.00000
    237       1.3450      0.00000
    238       1.3451      0.00000
    239       1.3457      0.00000
    240       1.6015      0.00000
```
The first 12 valence levels, from the gap outwards: −1.0986 −1.1302 −1.1466 −1.1716 −1.1841 −1.2062 −1.2133 −1.2337 −1.2650 −1.3053 −1.3270 −1.3468

In the supercell's zone the valence edge lies at Γ in spin 1, and the conduction edge at Γ in spin 1 (the other spin's is within 10 meV). The gap at rest is 1.1357 − (−1.0986) = 2.2343 eV, the energy is −786.4459 eV, and the root mean square force 0.026 eV/Å.

Vibrations mix levels that are closer than a phonon's energy, which here reaches 188 meV. So each edge is followed as the mean of a group of levels, cut off at the widest spacing that starts within 100 meV of the edge and ends beyond 35 meV. That is the mean of 3 levels within 0.048 eV for the valence edge, at −1.1251 eV, and one level for the conduction edge, at 1.1357 eV. Their separation at rest is 2.2608 eV, and its change is taken as the gap's shift.

#### Main supercell at 0 K

Pattern 1, forward: 28 cycles, energy −784.6307 eV, root mean square force 0.922 eV/Å.

```
 spin component 1
 k-point     2 :       0.0000    0.0000    0.0000
  band No.  band energies     occupation
    229      -1.3060      1.00000
    230      -1.2909      1.00000
    231      -1.1095      1.00000
    232      -1.1008      1.00000
    233      -0.9727      1.00000
    234      -0.9568      1.00000
    235       1.0121      0.00000
    236       1.0987      0.00000
    237       1.2899      0.00000
    238       1.3983      0.00000
    239       1.4204      0.00000
    240       1.4929      0.00000
```
The first 12 valence levels, from the gap outwards: −0.9568 −0.9727 −1.1008 −1.1095 −1.2909 −1.3060 −1.3344 −1.3520 −1.5251 −1.6309 −1.6445 −1.6686

Pattern 1, reversed: 34 cycles, energy −784.5680 eV, root mean square force 1.109 eV/Å.

```
 spin component 1
 k-point     2 :       0.0000    0.0000    0.0000
  band No.  band energies     occupation
    229      -1.1790      1.00000
    230      -1.1514      1.00000
    231      -0.9003      1.00000
    232      -0.8516      1.00000
    233      -0.6493      1.00000
    234      -0.6383      1.00000
    235       1.1105      0.00000
    236       1.1713      0.00000
    237       1.1971      0.00000
    238       1.2798      0.00000
    239       1.4893      0.00000
    240       1.5521      0.00000
```
The first 12 valence levels, from the gap outwards: −0.6383 −0.6493 −0.8516 −0.9003 −1.1514 −1.1790 −1.1873 −1.1977 −1.3124 −1.3576 −1.4582 −1.4732

Pattern 2, forward: 29 cycles, energy −784.6890 eV, root mean square force 0.895 eV/Å.

```
 spin component 1
 k-point     2 :       0.0000    0.0000    0.0000
  band No.  band energies     occupation
    229      -1.2596      1.00000
    230      -1.2460      1.00000
    231      -1.1156      1.00000
    232      -1.0962      1.00000
    233      -0.9524      1.00000
    234      -0.9373      1.00000
    235       1.0395      0.00000
    236       1.1283      0.00000
    237       1.1831      0.00000
    238       1.2517      0.00000
    239       1.3971      0.00000
    240       1.4745      0.00000
```
The first 12 valence levels, from the gap outwards: −0.9373 −0.9524 −1.0962 −1.1156 −1.2460 −1.2596 −1.2724 −1.2946 −1.5083 −1.5973 −1.6164 −1.6516

Pattern 2, reversed: 31 cycles, energy −784.4656 eV, root mean square force 1.178 eV/Å.

```
 spin component 1
 k-point     2 :       0.0000    0.0000    0.0000
  band No.  band energies     occupation
    229      -1.1459      1.00000
    230      -1.1023      1.00000
    231      -0.9136      1.00000
    232      -0.8502      1.00000
    233      -0.6484      1.00000
    234      -0.6297      1.00000
    235       1.1202      0.00000
    236       1.1721      0.00000
    237       1.3919      0.00000
    238       1.4713      0.00000
    239       1.5344      0.00000
    240       1.5559      0.00000
```
The first 12 valence levels, from the gap outwards: −0.6297 −0.6484 −0.8502 −0.9136 −1.1023 −1.1459 −1.1515 −1.1609 −1.3425 −1.3898 −1.4479 −1.4809

Pattern 3, forward: 34 cycles, energy −784.5862 eV, root mean square force 1.065 eV/Å.

```
 spin component 1
 k-point     2 :       0.0000    0.0000    0.0000
  band No.  band energies     occupation
    229      -1.0405      1.00000
    230      -1.0220      1.00000
    231      -0.9230      1.00000
    232      -0.9007      1.00000
    233      -0.6971      1.00000
    234      -0.6652      1.00000
    235       0.9879      0.00000
    236       1.1459      0.00000
    237       1.2539      0.00000
    238       1.2958      0.00000
    239       1.3403      0.00000
    240       1.4070      0.00000
```
The first 12 valence levels, from the gap outwards: −0.6652 −0.6971 −0.9007 −0.9230 −1.0220 −1.0405 −1.3260 −1.3720 −1.3857 −1.4104 −1.4543 −1.5072

Pattern 3, reversed: 28 cycles, energy −784.6199 eV, root mean square force 0.935 eV/Å.

```
 spin component 1
 k-point     2 :       0.0000    0.0000    0.0000
  band No.  band energies     occupation
    229      -1.1502      1.00000
    230      -1.1062      1.00000
    231      -1.0954      1.00000
    232      -1.0867      1.00000
    233      -0.9941      1.00000
    234      -0.9810      1.00000
    235       1.1618      0.00000
    236       1.2694      0.00000
    237       1.3184      0.00000
    238       1.4280      0.00000
    239       1.4845      0.00000
    240       1.5785      0.00000
```
The first 12 valence levels, from the gap outwards: −0.9810 −0.9941 −1.0867 −1.0954 −1.1062 −1.1502 −1.4796 −1.4982 −1.6865 −1.7061 −1.7139 −1.7574

| Pattern | Separation, forward (eV) | Reversed (eV) | Their mean (eV) | Less that at rest (meV) | Valence edge's shift (meV) | Conduction edge's shift (meV) |
| --- | --- | --- | --- | --- | --- | --- |
| 1 | 2.0222 | 1.8236 | 1.9229 | −337.9 | +263.5 | −74.4 |
| 2 | 2.0348 | 1.8296 | 1.9322 | −328.6 | +272.8 | −55.8 |
| 3 | 1.7422 | 2.1824 | 1.9623 | −298.5 | +237.7 | −60.8 |

The mean shift of the gap is −321.7 meV, with a standard error of 11.9 meV over the 3 patterns.

#### Main supercell at 75 K

Pattern 1, forward: 28 cycles, energy −784.3498 eV, root mean square force 0.980 eV/Å.

```
 spin component 1
 k-point     2 :       0.0000    0.0000    0.0000
  band No.  band energies     occupation
    229      -1.3862      1.00000
    230      -1.3371      1.00000
    231      -1.1355      1.00000
    232      -1.1105      1.00000
    233      -0.9891      1.00000
    234      -0.9740      1.00000
    235       1.0174      0.00000
    236       1.1002      0.00000
    237       1.2943      0.00000
    238       1.4002      0.00000
    239       1.4259      0.00000
    240       1.4973      0.00000
```
The first 12 valence levels, from the gap outwards: −0.9740 −0.9891 −1.1105 −1.1355 −1.3371 −1.3862 −1.4093 −1.4756 −1.5593 −1.6184 −1.6606 −1.6703

Pattern 1, reversed: 33 cycles, energy −784.4347 eV, root mean square force 1.105 eV/Å.

```
 spin component 1
 k-point     2 :       0.0000    0.0000    0.0000
  band No.  band energies     occupation
    229      -1.2455      1.00000
    230      -1.2386      1.00000
    231      -0.9030      1.00000
    232      -0.8663      1.00000
    233      -0.6507      1.00000
    234      -0.6343      1.00000
    235       1.1095      0.00000
    236       1.1733      0.00000
    237       1.2007      0.00000
    238       1.2833      0.00000
    239       1.4911      0.00000
    240       1.5495      0.00000
```
The first 12 valence levels, from the gap outwards: −0.6343 −0.6507 −0.8663 −0.9030 −1.2386 −1.2455 −1.3309 −1.3766 −1.3881 −1.4189 −1.4615 −1.4695

Pattern 2, forward: 29 cycles, energy −784.5112 eV, root mean square force 0.901 eV/Å.

```
 spin component 1
 k-point     2 :       0.0000    0.0000    0.0000
  band No.  band energies     occupation
    229      -1.2606      1.00000
    230      -1.2483      1.00000
    231      -1.1487      1.00000
    232      -1.1051      1.00000
    233      -0.9520      1.00000
    234      -0.9395      1.00000
    235       1.0413      0.00000
    236       1.1330      0.00000
    237       1.1838      0.00000
    238       1.2554      0.00000
    239       1.4014      0.00000
    240       1.4772      0.00000
```
The first 12 valence levels, from the gap outwards: −0.9395 −0.9520 −1.1051 −1.1487 −1.2483 −1.2606 −1.3348 −1.3463 −1.4120 −1.5795 −1.6185 −1.6485

Pattern 2, reversed: 33 cycles, energy −784.2531 eV, root mean square force 1.173 eV/Å.

```
 spin component 1
 k-point     2 :       0.0000    0.0000    0.0000
  band No.  band energies     occupation
    229      -1.1589      1.00000
    230      -1.1063      1.00000
    231      -0.9123      1.00000
    232      -0.8460      1.00000
    233      -0.6397      1.00000
    234      -0.6232      1.00000
    235       1.1156      0.00000
    236       1.1671      0.00000
    237       1.3877      0.00000
    238       1.4661      0.00000
    239       1.5285      0.00000
    240       1.5448      0.00000
```
The first 12 valence levels, from the gap outwards: −0.6232 −0.6397 −0.8460 −0.9123 −1.1063 −1.1589 −1.1903 −1.2032 −1.3051 −1.3885 −1.4383 −1.5344

Pattern 3, forward: 35 cycles, energy −784.3304 eV, root mean square force 1.093 eV/Å.

```
 spin component 1
 k-point     2 :       0.0000    0.0000    0.0000
  band No.  band energies     occupation
    229      -1.2260      1.00000
    230      -1.2005      1.00000
    231      -0.8972      1.00000
    232      -0.8576      1.00000
    233      -0.7402      1.00000
    234      -0.7052      1.00000
    235       0.9881      0.00000
    236       1.1487      0.00000
    237       1.2520      0.00000
    238       1.2954      0.00000
    239       1.3381      0.00000
    240       1.4064      0.00000
```
The first 12 valence levels, from the gap outwards: −0.7052 −0.7402 −0.8576 −0.8972 −1.2005 −1.2260 −1.4090 −1.4743 −1.5074 −1.5136 −1.5574 −1.6255

Pattern 3, reversed: 25 cycles, energy −784.4053 eV, root mean square force 0.955 eV/Å.

```
 spin component 1
 k-point     2 :       0.0000    0.0000    0.0000
  band No.  band energies     occupation
    229      -1.2733      1.00000
    230      -1.2368      1.00000
    231      -1.2235      1.00000
    232      -1.2135      1.00000
    233      -1.1371      1.00000
    234      -1.0942      1.00000
    235       1.1623      0.00000
    236       1.2693      0.00000
    237       1.3204      0.00000
    238       1.4318      0.00000
    239       1.4863      0.00000
    240       1.5784      0.00000
```
The first 12 valence levels, from the gap outwards: −1.0942 −1.1371 −1.2135 −1.2235 −1.2368 −1.2733 −1.4760 −1.4845 −1.6885 −1.7340 −1.7579 −1.7852

| Pattern | Separation, forward (eV) | Reversed (eV) | Their mean (eV) | Less that at rest (meV) | Valence edge's shift (meV) | Conduction edge's shift (meV) |
| --- | --- | --- | --- | --- | --- | --- |
| 1 | 2.0419 | 1.8266 | 1.9343 | −326.6 | +254.3 | −72.2 |
| 2 | 2.0402 | 1.8186 | 1.9294 | −331.5 | +274.2 | −57.3 |
| 3 | 1.7558 | 2.3106 | 2.0332 | −227.7 | +167.2 | −60.5 |

The mean shift of the gap is −295.2 meV, with a standard error of 33.8 meV over the 3 patterns.

#### Main supercell at 150 K

Pattern 1, forward: 29 cycles, energy −783.7537 eV, root mean square force 1.079 eV/Å.

```
 spin component 1
 k-point     2 :       0.0000    0.0000    0.0000
  band No.  band energies     occupation
    229      -1.3949      1.00000
    230      -1.3019      1.00000
    231      -1.1789      1.00000
    232      -1.1386      1.00000
    233      -1.0021      1.00000
    234      -0.9841      1.00000
    235       1.0212      0.00000
    236       1.0964      0.00000
    237       1.2948      0.00000
    238       1.3983      0.00000
    239       1.4307      0.00000
    240       1.5001      0.00000
```
The first 12 valence levels, from the gap outwards: −0.9841 −1.0021 −1.1386 −1.1789 −1.3019 −1.3949 −1.4566 −1.5504 −1.6132 −1.6287 −1.6684 −1.7236

Pattern 1, reversed: 33 cycles, energy −784.0705 eV, root mean square force 1.136 eV/Å.

```
 spin component 1
 k-point     2 :       0.0000    0.0000    0.0000
  band No.  band energies     occupation
    229      -1.3204      1.00000
    230      -1.2942      1.00000
    231      -0.9183      1.00000
    232      -0.8860      1.00000
    233      -0.6786      1.00000
    234      -0.6478      1.00000
    235       1.1002      0.00000
    236       1.1745      0.00000
    237       1.2027      0.00000
    238       1.2885      0.00000
    239       1.4920      0.00000
    240       1.5357      0.00000
```
The first 12 valence levels, from the gap outwards: −0.6478 −0.6786 −0.8860 −0.9183 −1.2942 −1.3204 −1.3741 −1.4122 −1.4624 −1.4697 −1.6156 −1.6309

Pattern 2, forward: 31 cycles, energy −784.1434 eV, root mean square force 0.921 eV/Å.

```
 spin component 1
 k-point     2 :       0.0000    0.0000    0.0000
  band No.  band energies     occupation
    229      -1.2605      1.00000
    230      -1.2259      1.00000
    231      -1.1819      1.00000
    232      -1.1054      1.00000
    233      -0.9392      1.00000
    234      -0.9283      1.00000
    235       1.0358      0.00000
    236       1.1262      0.00000
    237       1.1740      0.00000
    238       1.2534      0.00000
    239       1.3928      0.00000
    240       1.4702      0.00000
```
The first 12 valence levels, from the gap outwards: −0.9283 −0.9392 −1.1054 −1.1819 −1.2259 −1.2605 −1.3174 −1.3974 −1.4047 −1.5653 −1.6138 −1.6412

Pattern 2, reversed: 33 cycles, energy −783.7540 eV, root mean square force 1.180 eV/Å.

```
 spin component 1
 k-point     2 :       0.0000    0.0000    0.0000
  band No.  band energies     occupation
    229      -1.1541      1.00000
    230      -1.1114      1.00000
    231      -0.9212      1.00000
    232      -0.8551      1.00000
    233      -0.6397      1.00000
    234      -0.6177      1.00000
    235       1.1154      0.00000
    236       1.1645      0.00000
    237       1.3902      0.00000
    238       1.4611      0.00000
    239       1.5206      0.00000
    240       1.5282      0.00000
```
The first 12 valence levels, from the gap outwards: −0.6177 −0.6397 −0.8551 −0.9212 −1.1114 −1.1541 −1.1831 −1.2181 −1.2830 −1.3986 −1.4811 −1.5918

Pattern 3, forward: 34 cycles, energy −783.7313 eV, root mean square force 1.200 eV/Å.

```
 spin component 1
 k-point     2 :       0.0000    0.0000    0.0000
  band No.  band energies     occupation
    229      -1.4775      1.00000
    230      -1.4302      1.00000
    231      -0.8878      1.00000
    232      -0.8164      1.00000
    233      -0.7905      1.00000
    234      -0.7562      1.00000
    235       0.9895      0.00000
    236       1.1533      0.00000
    237       1.2530      0.00000
    238       1.2942      0.00000
    239       1.3379      0.00000
    240       1.4085      0.00000
```
The first 12 valence levels, from the gap outwards: −0.7562 −0.7905 −0.8164 −0.8878 −1.4302 −1.4775 −1.4835 −1.5661 −1.5935 −1.6260 −1.6360 −1.6727

Pattern 3, reversed: 26 cycles, energy −783.8517 eV, root mean square force 1.080 eV/Å.

```
 spin component 1
 k-point     2 :       0.0000    0.0000    0.0000
  band No.  band energies     occupation
    229      -1.3893      1.00000
    230      -1.3687      1.00000
    231      -1.3617      1.00000
    232      -1.3481      1.00000
    233      -1.3165      1.00000
    234      -1.2219      1.00000
    235       1.1647      0.00000
    236       1.2671      0.00000
    237       1.3207      0.00000
    238       1.4343      0.00000
    239       1.4903      0.00000
    240       1.5775      0.00000
```
The first 12 valence levels, from the gap outwards: −1.2219 −1.3165 −1.3481 −1.3617 −1.3687 −1.3893 −1.4836 −1.5036 −1.6877 −1.7271 −1.7491 −1.7813

| Pattern | Separation, forward (eV) | Reversed (eV) | Their mean (eV) | Less that at rest (meV) | Valence edge's shift (meV) | Conduction edge's shift (meV) |
| --- | --- | --- | --- | --- | --- | --- |
| 1 | 2.0628 | 1.8377 | 1.9502 | −310.6 | +235.6 | −75.0 |
| 2 | 2.0268 | 1.8196 | 1.9232 | −337.7 | +277.6 | −60.1 |
| 3 | 1.7772 | 2.4602 | 2.1187 | −142.1 | +83.5 | −58.6 |

The mean shift of the gap is −263.5 meV, with a standard error of 61.2 meV over the 3 patterns.

### Wider groups of levels

Displacements also make the edge's levels repel those a little further out. That narrows the gap in the real crystal too, but a supercell holds only a few of those levels, and one that happens to lie close can push far too hard. In a flat band the outermost level is also just that of the site which the displacements favour most. The mean of a wider group, cut off at the widest spacing between 0.15 and 0.35 eV from the edge, has none of these effects among its own levels, real or not, though it keeps those with deeper ones, and may take in other bands that move differently. Its difference from the edge's own shift is counted as an error. In the main supercell the wide groups have 12 and 5 of the valence and conduction levels, whose means lie 2.5221 eV apart at rest.

| Supercell | T (K) | Pattern | Separation, forward (eV) | Reversed (eV) | Their mean less that at rest (meV) |
| --- | --- | --- | --- | --- | --- |
| Main | 0 | 1 | 2.5682 | 2.3626 | −56.7 |
| Main | 0 | 2 | 2.4956 | 2.4433 | −52.7 |
| Main | 0 | 3 | 2.3468 | 2.6870 | −5.2 |
| Main | 75 | 1 | 2.6081 | 2.4169 | −9.6 |
| Main | 75 | 2 | 2.5025 | 2.4452 | −48.3 |
| Main | 75 | 3 | 2.4306 | 2.7594 | +72.9 |
| Main | 150 | 1 | 2.6351 | 2.4774 | +34.1 |
| Main | 150 | 2 | 2.4949 | 2.4516 | −48.9 |
| Main | 150 | 3 | 2.5169 | 2.8303 | +151.5 |

### The amplitudes against DFT's forces

The displaced supercells also test the amplitudes. DFT's forces F do the work W = −F·u against the displacements u, which for harmonic motion is twice the energy E above rest. So 2E − W/2 is the quadratic part of DFT's energy, which should equal the potential's harmonic energy, and W/2 − E is the quartic part.

| T (K) | Pattern | Potential's harmonic energy (eV) | E, mean of the pair (eV) | W, mean of the pair (eV) | Quadratic part (eV) | Quartic part (eV) |
| --- | --- | --- | --- | --- | --- | --- |
| 0 | 1 | 1.640 | 1.847 | 3.699 | 1.844 | 0.003 |
| 0 | 2 | 1.640 | 1.869 | 3.749 | 1.863 | 0.006 |
| 0 | 3 | 1.640 | 1.843 | 3.704 | 1.834 | 0.009 |
| 75 | 1 | 1.759 | 2.054 | 4.237 | 1.989 | 0.065 |
| 75 | 2 | 1.759 | 2.064 | 4.206 | 2.025 | 0.039 |
| 75 | 3 | 1.759 | 2.078 | 4.355 | 1.979 | 0.099 |
| 150 | 1 | 2.012 | 2.534 | 5.534 | 2.301 | 0.233 |
| 150 | 2 | 2.012 | 2.497 | 5.416 | 2.287 | 0.211 |
| 150 | 3 | 2.012 | 2.654 | 5.998 | 2.310 | 0.345 |

The mean work over twice the potential's mean harmonic energy is r = 1.133 at 0 K, r = 1.213 at 75 K and r = 1.404 at 150 K. A ratio above 1, from either part, means that DFT's own amplitudes would be smaller. Their squares, and with them the shift, go as 1/√r at 0 K and nearer to 1/r when warm.

### Polar waves longer than the supercell

A periodic supercell holds no wave longer than itself, and so misses the long-range field of those longitudinal optical phonons, which binds a free electron and a free hole. That part is added by Fröhlich's model, to lowest order, over a sphere of wave vectors with the volume of the supercell's zone. Its radius is q = (6π²/1371)^(1/3) = 0.3508 Å⁻¹. A phonon of energy ħω and strength s moves an edge of mass m into the gap by s (e²k/π) [(n + 1) arctan(q/k) + (n/2) ln|(q − k)/(q + k)|], where k = √(2mω/ħ), n is its Bose occupation and e² = 14.400 eV Å. The second term, for absorption, works against the first, so this part need not grow on warming. Its singularity at q = k is rounded off over a tenth of k.

The phonons and strengths are the poles of the inverse of the direction-averaged permittivity, from this structure's Born charges, modes at Γ and electronic permittivity, ε∞ = 2.804. Those three are taken from the calculation of the permittivity and Born charges, by perturbation theory and finite displacements. The strengths add up to 0.2422, which is 1/ε∞ less the inverse of the permittivity summed over the safely real modes alone. The bands' curvatures are second differences of VASP's r²SCAN levels in the relaxed structure, at each edge and 0.05 Å⁻¹ to either side of it:

| Inverse mass (1/mₑ) | Along x | Along y | Along z |
| --- | --- | --- | --- |
| Holes | 0.094 | 0.000 | 0.000 |
| Electrons | 1.470 | 0.157 | 0.000 |

The masses are the inverses of these, and are capped at 50 electron masses. An inverse mass under 0.1 means that the level moves by under 1 meV over that step, or the wrong way, so it shows little more than that the band is flat there. The formula is averaged over 400 directions d, along each of which the inverse mass is the sum of d²/m over x, y and z. Those masses are from a run without a U that started from parallel spins, and the permittivity has its own calculation's spin order and U, so they need not be of the supercell's electronic state.

| Phonon (meV) | Strength s | Hole at 0 K (meV) | Electron at 0 K (meV) | Hole at 75 K (meV) | Electron at 75 K (meV) | Hole at 150 K (meV) | Electron at 150 K (meV) |
| --- | --- | --- | --- | --- | --- | --- | --- |
| 30.07 | 0.0024 | 3.3 | 1.9 | 3.2 | 1.9 | 3.1 | 2.0 |
| 35.19 | 0.0453 | 62.5 | 37.7 | 62.4 | 37.7 | 60.5 | 38.5 |
| 57.30 | 0.0060 | 8.7 | 5.7 | 8.7 | 5.7 | 8.7 | 5.8 |
| 71.84 | 0.0012 | 1.8 | 1.2 | 1.8 | 1.2 | 1.8 | 1.2 |
| 80.97 | 0.1251 | 186.5 | 130.4 | 186.5 | 130.4 | 186.5 | 130.4 |
| 91.17 | 0.0622 | 93.4 | 66.6 | 93.4 | 66.6 | 93.3 | 66.6 |
| Sum | 0.2422 | 356.2 | 243.6 | 356.0 | 243.6 | 353.9 | 244.5 |

Both edges move into the gap, so its shift is minus their sum. A band isn't parabolic over the whole sphere, so the sum is repeated with every mass halved and doubled, and the larger change is its error bar.

| T (K) | Shift of the gap (meV) | With the masses halved | Doubled | Error bar |
| --- | --- | --- | --- | --- |
| 0 | −599.7 | −534.1 | −654.8 | 65.7 |
| 75 | −599.7 | −534.0 | −654.7 | 65.6 |
| 150 | −598.4 | −533.3 | −653.7 | 65.0 |

Fröhlich's coupling constant, the sum of s e²k/2ħω averaged over directions, is 17.77 for holes and 6.36 for electrons with these masses. Thermally averaged masses and one effective phonon would give other constants.

### Thermal expansion

The gap's change with volume hasn't been calculated, so the shifts are at a fixed lattice.

### Error bars and the sum

The sampling error is the standard error over the patterns. The error from the choice of levels is the difference from the wide groups' mean shifts, of −38.2 meV at 0 K, +5.0 meV at 75 K and +45.6 meV at 150 K. The error from the amplitudes is the shift times |1/√r − 1| at 0 K, and times |1/r − 1| above.

| T (K) | Sampling (meV) | Choice of levels (meV) | Supercell's size, by the wider groups (meV) | Amplitudes (meV) | In quadrature (meV) | DFT's restoring work over the harmonic one |
| --- | --- | --- | --- | --- | --- | --- |
| 0 | 11.9 | 283.5 | not tested | 19.5 | 284.4 | 1.13 |
| 75 | 33.8 | 300.2 | not tested | 51.8 | 306.5 | 1.21 |
| 150 | 61.2 | 309.1 | not tested | 75.8 | 324.0 | 1.40 |

The parts add up as follows, and their bars in quadrature.

| T (K) | In the supercell (meV) | By longer polar waves (meV) | In all (meV) |
| --- | --- | --- | --- |
| 0 | −322 ± 284 | −600 ± 66 | −922 ± 292 |
| 75 | −295 ± 307 | −600 ± 66 | −895 ± 313 |
| 150 | −263 ± 324 | −598 ± 65 | −861 ± 331 |

Between 75 and 150 K the slope is (−861 − (−895))/75 = +0.453 meV/K. The patterns' own slopes in the supercell are +0.213, −0.083 and +1.140 meV/K, with a standard error of 0.368. The errors from the levels, the size and the amplitudes change between those temperatures by 0.118, 0.000 and 0.320 meV/K, and all four in quadrature give ±0.502 meV/K.

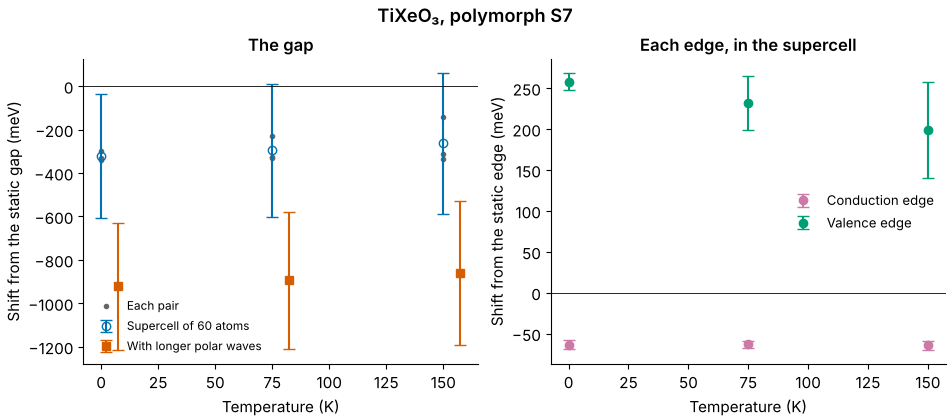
The gap's shift from its value with the atoms at rest, with its error bars (left), and each edge's shift in the main supercell, with its standard error (right). Points of one temperature are set a little apart.

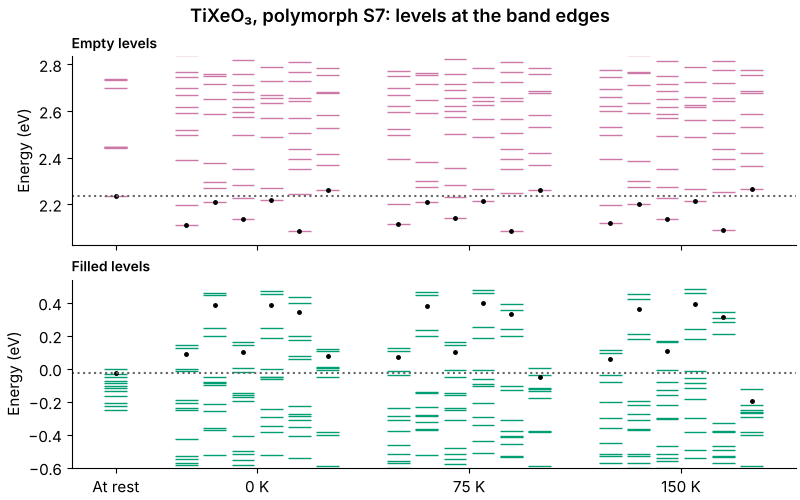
The levels at each band edge's wave vector in the main supercell, at rest and in each displaced arrangement that is used, measured from the highest filled level at rest. Black dots are the means that stand for the edges, and the dotted lines are those at rest.

### Limits

No bar covers the functional's error in the coupling. Self-trapping, spin disorder and spin–orbit coupling are left out. Each edge is followed at one wave vector and in one spin, and another may pass it.

The valence edge lies among many close levels, so its outermost ones pick out whichever sites the displacements favour. Reversal doesn't cancel that, and it grows with the supercell. Its wider group moves by −3, −46 and −87 meV, which that edge's standard errors don't cover, and the error from the choice of levels is one-sided, towards a smaller shift.

16 of the supercell's 177 modes are imaginary or under 0.25 THz in the potential. They are given no amplitude, so their part of the harmonic shift is missing and no bar covers it.

The potential has no minimum at this structure, as relaxing moved its atoms by up to 2.92 Å. Its curvatures were taken at DFT's positions, where its forces reach 0.38 eV/Å, and no dynamics was run in it. It has no spins.

At 150 K DFT's restoring work is over 1.25 times the harmonic one. The amplitudes' error is then one-sided, towards a smaller shift.

Fröhlich's coupling constant is 17.8 for holes and 6.4 for electrons, from the masses at the very edges and summed over all polar phonons (thermally averaged masses and one effective phonon, as used for mobility, give other values). The longer polar waves are taken only to lowest order, which no bar covers.

The longer polar waves' part is for a free electron and a free hole, and would be smaller for a bound pair. Its bar is from halving and doubling the masses. They come from a run without a U that started from parallel spins, so this state's own may lie outside that range.

DFT's modes at Γ that aren't safely real are left out of the longer polar waves' part, which no bar covers.

Thermal expansion is left out.

Harmonic motion would pass 25 pm at 300 K, so no harmonic displacements were made above 150 K.

### Wall time and hardware

Phonons by finite displacements in PET-MAD, supercells of 60 atoms: 142 s of wall time on 16 virtual x86-64 CPUs (AMD EPYC), loading included
VASP, r²SCAN+rVV10 with spin, self-consistent supercell of 60 atoms: 7 min of wall time in one run, on 60 virtual x86-64 CPUs of shared hosts
VASP, r²SCAN+rVV10 with spin, self-consistent supercell of 60 atoms: a median of 19.5 min of wall time each (16 to 39 over 18 runs, to the nearest minute), on 16 virtual x86-64 CPUs of shared hosts
VASP, r²SCAN+rVV10 with spin, the cell of 60 atoms on a 3×3×1 mesh: 56 min of wall time on 60 virtual x86-64 CPUs
